# Infrared spectrum and reflectivity: TlAgAs3AuO9, polymorph S32

The nominal charges in TlAgAs3AuO9 are Tl +1, Ag +1, As +5, Au +1 and O -2.

## The lines

A vibration absorbs infrared light if it moves charge. Its dipole p is the sum over the atoms of the Born charge times the mass-weighted eigenvector over the root of the mass. The modes are from r²SCAN+rVV10 and the Born charges from r²SCAN, both in our DFT code. A line's strength, averaged over directions, is 974.88 |p|² in km/mol of cells, with p in e/√amu. For the strongest, at 657 cm⁻¹ (Bu), that is 974.88 × 5.11449 = 4986.0 km/mol, or 2493.0 for each of the cell's 2 formula units.

| cm⁻¹ | µm | Symmetry | Strength (km/mol per formula unit) | Share of all (%) | Share along x, y, z (%) | Kinetic energy and motion |
| --- | --- | --- | --- | --- | --- | --- |
| 50.6 | 197.8 | Bu (⊥ b) | 29.2 | 0.3 | 47 0 53 | Tl 66%, As 15% |
| 57.5 | 174.1 | Au (∥ b) | 9.42 | 0.1 | 0 100 0 | Tl 64%, Ag 24% |
| 71.9 | 139.1 | Au (∥ b) | 21.1 | 0.2 | 0 100 0 | Ag 62% |
| 73.0 | 137.0 | Bu (⊥ b) | 44.6 | 0.5 | 15 0 85 | Tl 72% |
| 78.2 | 127.8 | Bu (⊥ b) | 12.9 | 0.1 | 24 0 76 | Ag 33%, Au 27%, As 19% |
| 92.9 | 107.7 | Au (∥ b) | 3.84 | 0.0 | 0 100 0 | Au 60%, As 24% |
| 109.5 | 91.3 | Bu (⊥ b) | 3.03 | 0.0 | 96 0 4 | Ag 54%, Au 26% |
| 119.6 | 83.6 | Bu (⊥ b) | 2.60 | 0.0 | 49 0 51 | Au 42%, Ag 27%, As 21% |
| 148.9 | 67.1 | Au (∥ b) | 3.54 | 0.0 | 0 100 0 | As 85% |
| 160.3 | 62.4 | Au (∥ b) | 0.0326 | 0.0 | 0 100 0 | As 64%, O 35% |
| 181.2 | 55.2 | Bu (⊥ b) | 62.4 | 0.7 | 24 0 76 | As 34%, O 33%, Au 30% |
| 215.7 | 46.4 | Bu (⊥ b) | 111 | 1.2 | 53 0 47 | Ag 38%, As 33%, O 29% |
| 234.8 | 42.6 | Bu (⊥ b) | 13.4 | 0.1 | 1 0 99 | As 52%, O 48% |
| 237.8 | 42.0 | Au (∥ b) | 1.16 | 0.0 | 0 100 0 | As 51%, O 48% |
| 283.2 | 35.3 | Au (∥ b) | 24.5 | 0.3 | 0 100 0 | O 84%, As 16% |
| 285.1 | 35.1 | Bu (⊥ b) | 19.2 | 0.2 | 99 0 1 | O 92% |
| 293.9 | 34.0 | Bu (⊥ b) | 1.51 | 0.0 | 30 0 70 | O 96% |
| 330.4 | 30.3 | Bu (⊥ b) | 69.6 | 0.7 | 36 0 64 | O 77% |
| 335.8 | 29.8 | Bu (⊥ b) | 12.4 | 0.1 | 3 0 97 | As 57%, O 42% |
| 361.1 | 27.7 | Au (∥ b) | 809 | 8.4 | 0 100 0 | O 74%, As 26% |
| 389.4 | 25.7 | Au (∥ b) | 505 | 5.3 | 0 100 0 | O 68%, As 32% |
| 391.1 | 25.6 | Bu (⊥ b) | 620 | 6.5 | 100 0 0 | O 73%, As 26% |
| 399.2 | 25.1 | Bu (⊥ b) | 836 | 8.7 | 99 0 1 | O 68%, As 29% |
| 452.5 | 22.1 | Bu (⊥ b) | 45.8 | 0.5 | 56 0 44 | O 86% |
| 475.9 | 21.0 | Au (∥ b) | 110 | 1.1 | 0 100 0 | O 99%; stretches As–O |
| 518.4 | 19.3 | Au (∥ b) | 159 | 1.7 | 0 100 0 | O 89%; stretches As–O |
| 538.3 | 18.6 | Bu (⊥ b) | 1034 | 10.8 | 99 0 1 | O 89%; stretches As–O |
| 551.4 | 18.1 | Au (∥ b) | 1382 | 14.4 | 0 100 0 | O 87%; stretches As–O |
| 572.0 | 17.5 | Bu (⊥ b) | 163 | 1.7 | 78 0 22 | O 93%; stretches As–O |
| 576.7 | 17.3 | Au (∥ b) | 177 | 1.8 | 0 100 0 | O 95%; stretches As–O |
| 593.2 | 16.9 | Au (∥ b) | 28.5 | 0.3 | 0 100 0 | O 88%; stretches As–O |
| 597.9 | 16.7 | Bu (⊥ b) | 246 | 2.6 | 44 0 56 | O 81%, As 19%; stretches As–O |
| 625.7 | 16.0 | Au (∥ b) | 76.0 | 0.8 | 0 100 0 | O 92%; stretches As–O |
| 626.1 | 16.0 | Bu (⊥ b) | 200 | 2.1 | 93 0 7 | O 85%; stretches As–O |
| 640.8 | 15.6 | Bu (⊥ b) | 63.1 | 0.7 | 98 0 2 | O 85%; stretches As–O |
| 657.1 | 15.2 | Bu (⊥ b) | 2493 | 26.0 | 0 0 100 | O 68%, As 32%; stretches As–O |
| 690.8 | 14.5 | Au (∥ b) | 0.880 | 0.0 | 0 100 0 | O 89%; stretches As–O |
| 707.0 | 14.1 | Au (∥ b) | 8.23 | 0.1 | 0 100 0 | O 100%; stretches As–O |
| 713.6 | 14.0 | Bu (⊥ b) | 121 | 1.3 | 10 0 90 | O 85%; stretches As–O |
| 739.8 | 13.5 | Au (∥ b) | 2.59 | 0.0 | 0 100 0 | O 100%; stretches As–O |
| 746.5 | 13.4 | Bu (⊥ b) | 57.5 | 0.6 | 3 0 97 | O 97%; stretches As–O |
| 750.1 | 13.3 | Bu (⊥ b) | 6.20 | 0.1 | 2 0 98 | O 100%; stretches As–O |

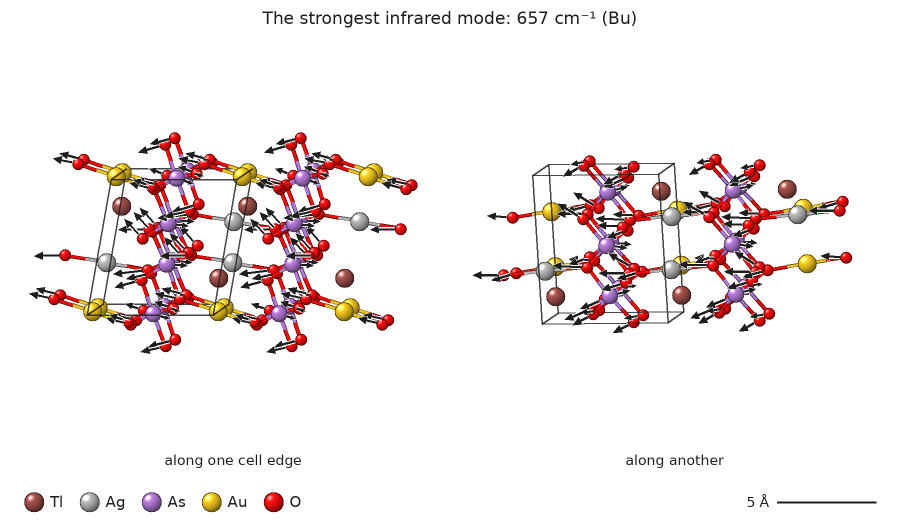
The strongest infrared mode of polymorph S32 of TlAgAs3AuO9, at 657 cm⁻¹ (Bu). Its kinetic energy and motion: O 68%, As 32%; stretches As–O. The arrows give the atoms' displacements, much enlarged and seen along two edges of the cell. Those under 15% of the largest are left out.

## The spectrum

A line's oscillator tensor is S(αβ) = 4π(e²/4πε₀) p(α) p(β)/V, with e²/4πε₀ = 14.400 eV Å and V = 386.97 Å³, times 521.47² to put it in cm⁻². With ε∞, from the permittivity's run, in the last row:

| cm⁻¹ | S xx | yy | zz | yz | xz | xy |
| --- | --- | --- | --- | --- | --- | --- |
| 50.6 | 3605 | 0 | 4020 | 0 | -3807 | 0 |
| 57.5 | 0 | 2456 | 0 | 0 | 0 | 0 |
| 71.9 | 0 | 5507 | 0 | 0 | 0 | 0 |
| 73.0 | 1700 | 0 | 9938 | 0 | 4111 | 0 |
| 78.2 | 808 | 0 | 2566 | 0 | 1440 | 0 |
| 92.9 | 0 | 1002 | 0 | 0 | 0 | 0 |
| 109.5 | 759 | 0 | 30 | 0 | -152 | 0 |
| 119.6 | 335 | 0 | 345 | 0 | 340 | 0 |
| 148.9 | 0 | 925 | 0 | 0 | 0 | 0 |
| 160.3 | 0 | 9 | 0 | 0 | 0 | 0 |
| 181.2 | 3869 | 0 | 12398 | 0 | 6926 | 0 |
| 215.7 | 15429 | 0 | 13586 | 0 | -14478 | 0 |
| 234.8 | 25 | 0 | 3475 | 0 | 293 | 0 |
| 237.8 | 0 | 302 | 0 | 0 | 0 | 0 |
| 283.2 | 0 | 6387 | 0 | 0 | 0 | 0 |
| 285.1 | 4954 | 0 | 60 | 0 | -546 | 0 |
| 293.9 | 117 | 0 | 277 | 0 | 180 | 0 |
| 330.4 | 6568 | 0 | 11596 | 0 | 8727 | 0 |
| 335.8 | 95 | 0 | 3129 | 0 | 546 | 0 |
| 361.1 | 0 | 210957 | 0 | 0 | 0 | 0 |
| 389.4 | 0 | 131768 | 0 | 0 | 0 | 0 |
| 391.1 | 161768 | 0 | 30 | 0 | 2210 | 0 |
| 399.2 | 216093 | 0 | 2108 | 0 | 21344 | 0 |
| 452.5 | 6662 | 0 | 5291 | 0 | 5937 | 0 |
| 475.9 | 0 | 28621 | 0 | 0 | 0 | 0 |
| 518.4 | 0 | 41508 | 0 | 0 | 0 | 0 |
| 538.3 | 266005 | 0 | 3848 | 0 | -31996 | 0 |
| 551.4 | 0 | 360412 | 0 | 0 | 0 | 0 |
| 572.0 | 32994 | 0 | 9577 | 0 | 17776 | 0 |
| 576.7 | 0 | 46060 | 0 | 0 | 0 | 0 |
| 593.2 | 0 | 7444 | 0 | 0 | 0 | 0 |
| 597.9 | 28157 | 0 | 36105 | 0 | 31884 | 0 |
| 625.7 | 0 | 19835 | 0 | 0 | 0 | 0 |
| 626.1 | 48747 | 0 | 3494 | 0 | -13051 | 0 |
| 640.8 | 16067 | 0 | 403 | 0 | 2544 | 0 |
| 657.1 | 1872 | 0 | 648471 | 0 | -34846 | 0 |
| 690.8 | 0 | 229 | 0 | 0 | 0 | 0 |
| 707.0 | 0 | 2147 | 0 | 0 | 0 | 0 |
| 713.6 | 3044 | 0 | 28531 | 0 | 9318 | 0 |
| 739.8 | 0 | 675 | 0 | 0 | 0 | 0 |
| 746.5 | 486 | 0 | 14501 | 0 | 2656 | 0 |
| 750.1 | 26 | 0 | 1591 | 0 | -202 | 0 |
| ε∞ | 5.194 | 4.999 | 4.893 | 0.000 | 0.041 | 0.000 |

Each line is a damped oscillator, which adds S/(ω₀² − ω² − iγω) to ε∞. A harmonic calculation gives no γ, so for drawing and tabulating the curves it is set to 3 cm⁻¹ plus 2% of ω₀, which is a setting and not a result. The peaks' heights rest on that, and their areas don't. With the complex index N = √ε, the reflectivity at normal incidence is |(N − 1)/(N + 1)|² and the absorption coefficient is 4πω Im N, with ω in cm⁻¹. Where a line is strong enough for its longitudinal frequency to lie well above it compared with the damping, the real part of the permittivity along its polarisation is negative over much of the range between the two, so light of that polarisation is strongly reflected there (a reststrahlen band), with a peak reflectivity that depends on the assumed damping. The permittivity has off-diagonal entries, which mix the polarisations, so these curves from its diagonal are approximate.

| cm⁻¹ | ε xx (real, imaginary) | ε yy (real, imaginary) | ε zz (real, imaginary) | Reflectivity along x, y, z (%) | Mean absorption (cm⁻¹) |
| --- | --- | --- | --- | --- | --- |
| 10 | 11.50, 0.03 | 11.27, 0.02 | 11.53, 0.05 | 29.7 29.3 29.7 | 0.635 |
| 20 | 11.74, 0.08 | 11.43, 0.05 | 11.91, 0.12 | 30.1 29.5 30.3 | 3.03 |
| 30 | 12.31, 0.18 | 11.76, 0.10 | 12.74, 0.26 | 31.0 30.1 31.6 | 9.83 |
| 40 | 13.94, 0.66 | 12.45, 0.23 | 14.93, 0.84 | 33.4 31.2 34.7 | 38.6 |
| 50 | 15.20, 16.72 | 14.45, 0.94 | 17.09, 18.89 | 46.2 34.1 48.3 | 857 |
| 60 | 7.72, 0.96 | 8.16, 4.65 | 10.63, 1.84 | 22.4 27.4 28.6 | 311 |
| 70 | 11.49, 2.26 | 16.97, 10.56 | 23.14, 11.76 | 30.2 41.9 46.2 | 805 |
| 80 | 6.46, 2.00 | 5.01, 1.37 | -5.00, 7.35 | 20.3 15.7 56.0 | 1115 |
| 90 | 8.38, 0.27 | 8.31, 1.26 | 2.37, 0.85 | 23.7 23.9 5.9 | 202 |
| 100 | 9.24, 0.23 | 7.46, 0.39 | 4.65, 0.35 | 25.5 21.6 13.5 | 80.0 |
| 110 | 9.07, 1.41 | 8.32, 0.16 | 5.78, 0.29 | 25.5 23.5 17.1 | 148 |
| 120 | 9.10, 0.67 | 8.78, 0.11 | 6.25, 0.68 | 25.3 24.5 18.5 | 133 |
| 130 | 9.45, 0.14 | 9.13, 0.11 | 6.73, 0.17 | 25.9 25.3 19.7 | 40.5 |
| 140 | 9.82, 0.12 | 9.52, 0.18 | 7.27, 0.16 | 26.6 26.1 21.1 | 45.7 |
| 150 | 10.16, 0.13 | 9.07, 0.99 | 7.83, 0.20 | 27.3 25.3 22.4 | 139 |
| 160 | 10.57, 0.19 | 9.34, 0.16 | 8.59, 0.33 | 28.0 25.7 24.1 | 74.6 |
| 170 | 11.25, 0.39 | 9.64, 0.11 | 10.10, 0.94 | 29.2 26.3 27.3 | 159 |
| 180 | 11.73, 3.06 | 9.87, 0.10 | 10.79, 9.36 | 31.0 26.7 36.7 | 1343 |
| 190 | 10.21, 0.67 | 10.10, 0.11 | 4.67, 1.49 | 27.4 27.2 14.8 | 367 |
| 200 | 11.68, 0.69 | 10.32, 0.12 | 7.14, 0.81 | 30.0 27.6 20.9 | 227 |
| 210 | 14.34, 3.03 | 10.57, 0.13 | 9.91, 2.76 | 34.6 28.0 28.0 | 749 |
| 220 | 5.36, 4.19 | 10.85, 0.15 | 2.29, 3.80 | 22.5 28.5 19.4 | 1758 |
| 230 | 8.12, 0.75 | 11.18, 0.20 | 5.20, 1.38 | 23.2 29.1 16.2 | 443 |
| 240 | 9.30, 0.38 | 11.40, 0.32 | 4.34, 0.93 | 25.7 29.5 13.0 | 334 |
| 250 | 10.05, 0.30 | 11.84, 0.26 | 5.33, 0.28 | 27.1 30.2 15.7 | 152 |
| 260 | 10.68, 0.30 | 12.40, 0.33 | 5.85, 0.17 | 28.3 31.1 17.2 | 140 |
| 270 | 11.38, 0.41 | 13.19, 0.54 | 6.22, 0.14 | 29.5 32.3 18.3 | 183 |
| 280 | 12.35, 1.12 | 14.23, 2.05 | 6.53, 0.15 | 31.1 34.1 19.1 | 539 |
| 290 | 10.94, 1.22 | 12.54, 1.17 | 6.81, 0.21 | 28.9 31.4 19.9 | 472 |
| 300 | 12.01, 0.56 | 14.01, 0.72 | 7.02, 0.21 | 30.5 33.5 20.4 | 273 |
| 310 | 13.05, 0.58 | 15.45, 0.83 | 7.48, 0.30 | 32.1 35.4 21.6 | 312 |
| 320 | 14.30, 0.91 | 17.28, 1.15 | 8.28, 0.79 | 33.9 37.5 23.6 | 531 |
| 330 | 14.80, 2.75 | 19.99, 1.85 | 7.52, 4.09 | 35.0 40.4 25.5 | 1775 |
| 340 | 15.19, 1.35 | 24.64, 3.64 | 4.92, 1.34 | 35.1 44.5 15.3 | 1194 |
| 350 | 17.52, 1.46 | 34.30, 10.77 | 5.83, 0.38 | 37.8 51.4 17.2 | 1701 |
| 360 | 20.66, 2.21 | 25.06, 56.06 | 6.33, 0.21 | 41.0 65.2 18.6 | 6856 |
| 370 | 25.81, 4.17 | -7.89, 16.38 | 6.65, 0.16 | 45.4 61.7 19.5 | 6278 |
| 380 | 35.96, 11.23 | 7.98, 11.85 | 6.91, 0.16 | 52.2 39.2 20.2 | 4346 |
| 390 | 37.14, 49.97 | -4.68, 32.76 | 7.19, 0.25 | 63.5 63.8 20.9 | 12964 |
| 400 | -16.38, 58.50 | -10.84, 7.51 | 7.07, 0.58 | 73.5 73.5 20.7 | 16397 |
| 410 | -21.51, 13.07 | -4.15, 2.81 | 7.13, 0.22 | 81.3 64.2 20.7 | 12042 |
| 420 | -10.35, 4.68 | -0.54, 1.60 | 7.39, 0.17 | 79.4 28.0 21.4 | 7708 |
| 430 | -4.69, 2.49 | 1.80, 1.15 | 7.65, 0.19 | 70.0 5.5 22.0 | 4825 |
| 440 | -1.21, 1.78 | 3.61, 0.98 | 7.96, 0.31 | 39.3 10.6 22.7 | 2958 |
| 450 | 1.01, 2.19 | 5.22, 1.00 | 8.09, 0.96 | 13.2 15.8 23.2 | 2309 |
| 460 | 1.74, 1.42 | 6.96, 1.36 | 7.47, 0.51 | 7.0 20.8 21.6 | 1644 |
| 470 | 3.47, 1.01 | 8.88, 3.32 | 7.84, 0.25 | 10.1 26.7 22.4 | 1696 |
| 480 | 5.01, 0.97 | 5.51, 4.21 | 8.15, 0.21 | 15.2 22.8 23.2 | 2206 |
| 490 | 6.59, 1.11 | 7.42, 1.93 | 8.44, 0.22 | 19.7 22.4 23.8 | 1237 |
| 500 | 8.45, 1.47 | 9.99, 2.07 | 8.74, 0.24 | 24.3 27.6 24.5 | 1292 |
| 510 | 11.00, 2.32 | 13.09, 4.01 | 9.07, 0.28 | 29.5 33.5 25.2 | 2014 |
| 520 | 15.10, 4.78 | 11.54, 8.17 | 9.47, 0.35 | 36.3 35.8 26.0 | 3932 |
| 530 | 21.42, 15.02 | 14.74, 6.33 | 9.96, 0.56 | 47.2 36.9 27.0 | 5407 |
| 540 | -4.12, 34.20 | 23.16, 13.77 | 10.07, 0.92 | 64.0 47.3 27.3 | 13372 |
| 550 | -10.63, 9.84 | 12.04, 45.73 | 10.58, 0.71 | 69.6 63.2 28.1 | 18086 |
| 560 | -4.31, 4.64 | -18.25, 19.67 | 11.48, 0.95 | 56.9 74.1 29.7 | 16876 |
| 570 | -1.68, 5.75 | -9.65, 9.06 | 12.15, 1.92 | 40.8 68.3 31.1 | 13407 |
| 580 | -2.35, 3.45 | -9.45, 7.56 | 12.48, 1.83 | 46.0 70.1 31.5 | 12990 |
| 590 | 0.17, 3.01 | -6.85, 3.66 | 14.21, 3.01 | 22.8 73.2 34.4 | 10614 |
| 600 | -0.58, 4.12 | -4.90, 2.16 | 12.51, 5.05 | 31.7 73.9 33.5 | 11322 |
| 610 | 0.44, 2.44 | -2.89, 1.53 | 13.66, 2.99 | 18.1 66.1 33.7 | 8097 |
| 620 | 2.16, 4.05 | -1.48, 2.10 | 16.89, 3.47 | 20.7 41.5 37.7 | 7644 |
| 630 | -1.28, 5.03 | -2.40, 2.12 | 21.01, 5.56 | 37.8 53.7 42.2 | 10754 |
| 640 | -1.41, 3.14 | -1.68, 0.90 | 28.16, 11.52 | 37.6 62.3 48.8 | 10615 |
| 650 | -1.21, 1.52 | -0.84, 0.54 | 35.00, 34.97 | 41.7 55.9 59.0 | 13358 |
| 660 | -0.38, 0.86 | -0.22, 0.40 | -14.89, 54.01 | 29.4 36.2 72.6 | 20317 |
| 670 | 0.29, 0.50 | 0.27, 0.32 | -22.31, 17.23 | 8.9 9.5 79.0 | 15929 |
| 680 | 0.83, 0.36 | 0.68, 0.27 | -13.79, 6.93 | 1.1 1.6 80.1 | 11898 |
| 690 | 1.26, 0.29 | 1.02, 0.27 | -8.51, 3.80 | 0.7 0.4 78.1 | 9380 |
| 700 | 1.61, 0.28 | 1.30, 0.30 | -5.10, 2.83 | 1.7 0.8 69.9 | 7556 |
| 710 | 1.86, 0.39 | 1.41, 0.32 | -3.25, 3.46 | 2.8 1.2 53.7 | 6768 |
| 720 | 1.88, 0.31 | 1.61, 0.20 | -3.66, 2.62 | 2.7 1.5 61.9 | 6671 |
| 730 | 2.10, 0.19 | 1.83, 0.17 | -2.31, 1.52 | 3.5 2.3 59.5 | 5261 |
| 740 | 2.31, 0.16 | 1.99, 0.17 | -1.15, 1.57 | 4.3 3.0 40.0 | 4214 |
| 750 | 2.45, 0.15 | 2.13, 0.13 | -1.28, 1.65 | 4.9 3.5 41.7 | 4365 |
| 760 | 2.59, 0.11 | 2.28, 0.10 | -0.85, 0.85 | 5.5 4.2 44.8 | 3435 |
| 770 | 2.73, 0.09 | 2.42, 0.09 | -0.19, 0.53 | 6.1 4.7 28.8 | 2163 |
| 780 | 2.85, 0.08 | 2.54, 0.08 | 0.33, 0.39 | 6.6 5.3 7.7 | 1149 |
| 790 | 2.96, 0.07 | 2.65, 0.07 | 0.74, 0.31 | 7.0 5.7 1.3 | 729 |
| 800 | 3.06, 0.06 | 2.76, 0.07 | 1.08, 0.26 | 7.5 6.2 0.4 | 541 |
| 810 | 3.16, 0.06 | 2.85, 0.06 | 1.37, 0.22 | 7.8 6.6 0.8 | 433 |
| 820 | 3.24, 0.05 | 2.94, 0.06 | 1.61, 0.19 | 8.2 6.9 1.5 | 362 |
| 830 | 3.32, 0.05 | 3.02, 0.05 | 1.83, 0.16 | 8.5 7.3 2.3 | 311 |
| 840 | 3.39, 0.05 | 3.10, 0.05 | 2.02, 0.15 | 8.8 7.6 3.1 | 272 |
| 850 | 3.46, 0.04 | 3.17, 0.04 | 2.19, 0.13 | 9.0 7.9 3.8 | 242 |
| 860 | 3.52, 0.04 | 3.23, 0.04 | 2.34, 0.12 | 9.3 8.1 4.4 | 217 |
| 870 | 3.58, 0.04 | 3.29, 0.04 | 2.48, 0.10 | 9.5 8.4 5.0 | 197 |
| 880 | 3.64, 0.04 | 3.35, 0.04 | 2.60, 0.09 | 9.7 8.6 5.5 | 180 |
| 890 | 3.69, 0.03 | 3.41, 0.03 | 2.71, 0.09 | 9.9 8.8 6.0 | 165 |
| 900 | 3.74, 0.03 | 3.46, 0.03 | 2.81, 0.08 | 10.1 9.0 6.4 | 153 |

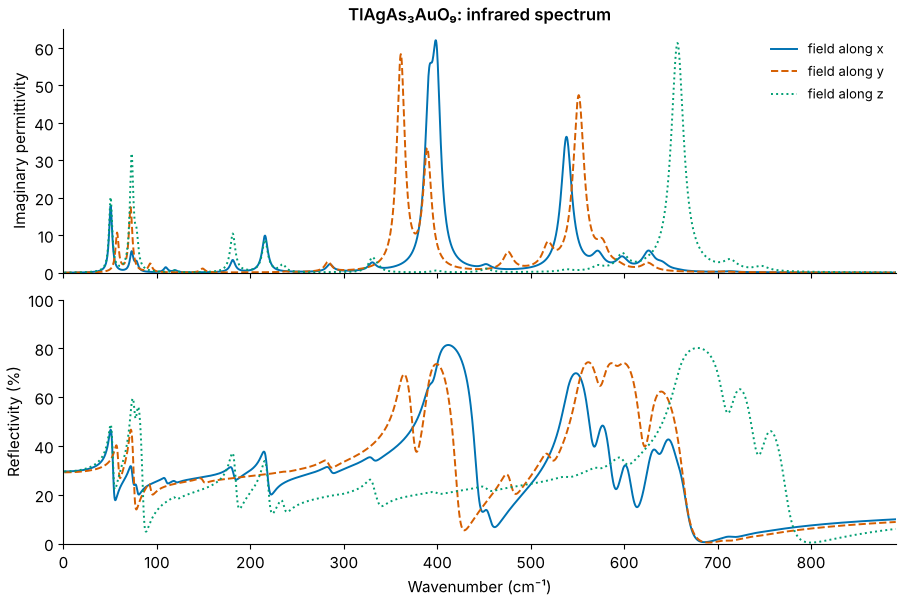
The imaginary permittivity (top) and the reflectivity at normal incidence (bottom) of polymorph S32 of TlAgAs3AuO9, for light polarised along each Cartesian axis. Each line has an assumed width of 3 cm⁻¹ plus 2% of its frequency.

Without damping, the widest bands of negative permittivity are 399–444 cm⁻¹ along x; 626–665 cm⁻¹ along y; 657–709 cm⁻¹ along z.

## Error bars

The whole strength is 9590 ± 493 km/mol per formula unit. Worked out again, it changes by 492.5 with the Born charges raised by the program's estimate of their error. With the field's response in HSE06 instead it is 9713 km/mol per formula unit, which the error bar leaves out.

The error bars are numerical, and rounded up. They leave out the functional's own error, which is usually the larger, and all effects of temperature.

## Limits

Widths are assumed. Overtones, combinations, free carriers and the shifts that a powder's grains cause are left out.
